# Raman spectrum: Na5Zn3CuSi3Se3Cl18, polymorph F1

The nominal charges in Na5Zn3CuSi3Se3Cl18 are Na +1, Zn +2, Cu +1, Si +4, Se -2 and Cl -1.

The state of this polymorph that was run is F1-1.

## The Raman tensors

A vibration scatters light if it changes the polarisability. The modes are from r²SCAN+rVV10. Third-order perturbation theory in r²SCAN, in our DFT code, gives how a shift of each atom changes the cell's polarisability. It also gives an estimate of its own error.

It returned these slopes of the polarisability in Å², for a shift of each atom along each axis, and 0.0892 Å² as its estimate of any one's error. They were then made to sum to zero over the atoms, and averaged over the symmetry.

| Atom | Shift | xx | yy | zz | yz | xz | xy |
| --- | --- | --- | --- | --- | --- | --- | --- |
| Na1 | x | -0.3509 | 0.3419 | -0.3622 | 0.1243 | 0.1785 | 0.0000 |
| Na1 | y | -0.2061 | -0.4424 | -0.1438 | -0.1544 | 0.1371 | 0.2777 |
| Na1 | z | 0.5836 | 0.6586 | 1.0497 | -0.1989 | -0.1856 | 0.0040 |
| Na2 | x | -0.3449 | 0.0421 | -0.0531 | 0.0442 | 0.2209 | 0.2235 |
| Na2 | y | -0.1040 | -0.5294 | 0.0998 | 0.2992 | 0.0161 | 0.1355 |
| Na2 | z | 0.3713 | 0.7714 | 0.3963 | 0.0237 | -0.1442 | -0.0087 |
| Na3 | x | 0.0127 | -0.2336 | 0.0401 | 0.3132 | 0.2164 | -0.0916 |
| Na3 | y | 0.0744 | 0.2363 | -0.0695 | -0.2261 | 0.2473 | 0.1360 |
| Na3 | z | 0.1895 | 0.0054 | 0.4415 | 0.0497 | -0.2193 | 0.2845 |
| Na4 | x | 0.3430 | 0.3044 | 0.0122 | -0.1209 | -0.0650 | 0.1379 |
| Na4 | y | 0.1392 | 0.1695 | -0.0848 | 0.0355 | -0.1342 | -0.0717 |
| Na4 | z | -0.5300 | -0.0221 | -0.3407 | 0.0416 | 0.0817 | 0.1335 |
| Na5 | x | 1.0227 | 0.1843 | 0.2572 | -0.0662 | 0.2798 | 0.1382 |
| Na5 | y | 0.2898 | 1.2190 | 0.3945 | 0.0623 | 0.0495 | -0.1217 |
| Na5 | z | -0.2921 | -0.3230 | -0.3206 | -0.0725 | 0.0985 | -0.0281 |
| Si1 | x | 1.1369 | 0.4299 | -0.0599 | 0.1481 | -1.3602 | -0.1330 |
| Si1 | y | -3.4288 | -1.2452 | -1.9802 | 0.6530 | -0.2508 | -0.2573 |
| Si1 | z | -1.3353 | 0.0379 | 0.5358 | 0.6791 | 0.0245 | -0.1700 |
| Si2 | x | -0.1686 | -0.0711 | -0.5430 | -0.6403 | -1.0816 | -0.0313 |
| Si2 | y | 1.2299 | 0.4037 | 1.8971 | 0.3206 | -0.7387 | 0.2021 |
| Si2 | z | -0.9820 | 0.3689 | 1.2566 | -0.6116 | -0.1080 | -0.4012 |
| Si3 | x | -2.5925 | -0.7462 | 1.4915 | -0.0395 | 0.2165 | 0.5254 |
| Si3 | y | 3.5640 | 0.7939 | 2.8276 | 0.0407 | -0.2282 | 0.4593 |
| Si3 | z | 0.9572 | 0.0982 | -1.3939 | 0.0911 | 1.1255 | -0.2813 |
| Cl1 | x | -1.2754 | -1.0331 | -0.4504 | -0.1442 | -2.0794 | 1.5569 |
| Cl1 | y | 1.0803 | 5.8474 | 1.7108 | -2.6070 | -0.0179 | -0.8288 |
| Cl1 | z | -1.7522 | -4.4978 | -6.7820 | 2.3687 | -0.8214 | 0.2916 |
| Cl2 | x | 1.4956 | 0.1579 | -0.1922 | -0.1106 | -2.1671 | -1.1671 |
| Cl2 | y | -1.1439 | -5.1000 | -3.0286 | -3.2320 | 0.3381 | 0.5863 |
| Cl2 | z | -2.4765 | -3.6731 | -7.3181 | -4.0677 | 0.0504 | 0.2579 |
| Cl3 | x | 7.2739 | 2.6513 | 2.1414 | 0.1578 | 2.0540 | -1.1704 |
| Cl3 | y | -0.7384 | -3.5592 | -0.2377 | 1.6926 | 0.2257 | 2.3052 |
| Cl3 | z | 2.4460 | 2.4011 | 4.8965 | -0.3350 | 2.4868 | -0.0883 |
| Cl4 | x | -6.1167 | -3.4344 | -1.7907 | -0.3190 | 1.1447 | -0.6483 |
| Cl4 | y | 0.0053 | -3.2929 | -0.1247 | 1.4797 | -0.0284 | -1.6014 |
| Cl4 | z | 1.5269 | 2.7195 | 2.8296 | -0.4890 | -1.5021 | 0.0761 |
| Cl5 | x | 6.6649 | 5.2731 | 1.8466 | -0.6224 | -0.9263 | 1.0277 |
| Cl5 | y | 0.5920 | 4.5984 | 0.5330 | -1.1075 | -0.2331 | 2.4798 |
| Cl5 | z | -0.7458 | -1.4805 | -0.2224 | 0.5459 | 1.4762 | -0.1782 |
| Cl6 | x | -2.4988 | -1.9511 | -1.2419 | -0.4469 | 2.3972 | 1.3693 |
| Cl6 | y | 1.1264 | 7.1375 | 0.6087 | 1.8725 | 0.0302 | -2.0098 |
| Cl6 | z | 2.1947 | 3.6880 | 3.8520 | 1.7245 | -1.3433 | -1.4069 |
| Cl7 | x | -5.1906 | -3.0237 | -2.0598 | 1.0316 | -1.4222 | 1.0594 |
| Cl7 | y | 0.9856 | 4.0234 | 0.5960 | -1.9057 | 0.0448 | -2.2887 |
| Cl7 | z | -2.4871 | -3.2022 | -5.1454 | 1.5748 | -1.3395 | 1.4226 |
| Cl8 | x | 0.8060 | 1.0114 | 1.2015 | -0.1604 | 0.1139 | -1.2601 |
| Cl8 | y | -1.3286 | -5.1941 | -1.6394 | 0.0993 | -0.0519 | 0.5596 |
| Cl8 | z | 0.1266 | -0.7565 | -0.1701 | -1.2340 | 0.8039 | 0.0056 |
| Cl9 | x | 3.3724 | 1.0433 | 2.1199 | 0.0779 | 0.3975 | 0.5097 |
| Cl9 | y | 0.9554 | 1.7757 | 1.6043 | 0.8022 | 0.4974 | 0.9094 |
| Cl9 | z | 0.5609 | 1.1966 | 3.2675 | 0.7323 | 1.5702 | 0.2787 |
| Cl10 | x | -3.4658 | -1.4434 | -1.4177 | -0.0907 | 1.0202 | 0.0445 |
| Cl10 | y | 0.3345 | 0.0868 | 0.4533 | 1.4297 | -0.2475 | -1.1082 |
| Cl10 | z | 1.3755 | 1.7865 | 4.9274 | -0.5038 | -0.4694 | -0.1242 |
| Cl11 | x | -0.7149 | 0.2444 | -1.3749 | -0.1515 | -0.1307 | 0.9963 |
| Cl11 | y | 1.5350 | 3.5556 | 2.9612 | -0.5947 | 0.2793 | -0.6063 |
| Cl11 | z | 0.4150 | 0.0465 | 1.2252 | 1.6110 | -1.4234 | -0.1870 |
| Cl12 | x | -4.6826 | -0.8106 | -2.1196 | -0.0644 | -0.0380 | -0.9023 |
| Cl12 | y | -1.4736 | -1.9215 | -1.4766 | -0.3427 | -0.4307 | -1.0094 |
| Cl12 | z | 0.7619 | -0.3804 | -1.3061 | -0.9596 | -1.3895 | -0.0725 |
| Cl13 | x | 1.5895 | 0.6496 | 1.1597 | -0.4488 | -2.0844 | -0.4644 |
| Cl13 | y | -1.2747 | -1.1720 | -2.0878 | -2.4184 | 0.0297 | 0.9099 |
| Cl13 | z | -2.1774 | -1.9293 | -5.7607 | -1.0517 | 0.1365 | -0.4129 |
| Cl14 | x | 2.6913 | 0.8385 | 0.1298 | -0.1714 | 0.7679 | -2.3177 |
| Cl14 | y | -4.0337 | -5.9626 | -2.8673 | 0.9207 | -0.3698 | 0.8030 |
| Cl14 | z | -0.3555 | -0.1376 | -0.3228 | -1.3989 | -0.4964 | 0.1542 |
| Cl15 | x | 2.9257 | 0.7303 | 0.4291 | 0.1545 | 1.9711 | 1.4463 |
| Cl15 | y | 1.8627 | 0.7359 | 0.4156 | 0.7789 | 0.2816 | 0.6298 |
| Cl15 | z | 3.3922 | 0.3414 | 2.9045 | -0.0084 | 0.0972 | 0.1356 |
| Cl16 | x | -6.1918 | -1.5513 | -3.8050 | -0.2315 | 0.3337 | 0.2955 |
| Cl16 | y | 1.3478 | 0.6507 | 1.1888 | 2.8450 | 0.0045 | -0.8484 |
| Cl16 | z | -4.6544 | 1.9863 | -0.0524 | 0.8730 | -3.6247 | -0.3642 |
| Cl17 | x | 5.3466 | 3.3239 | 3.0235 | 1.5196 | 1.6768 | 1.8141 |
| Cl17 | y | 1.7546 | 5.5131 | 2.1508 | 2.4552 | 0.8681 | 1.9054 |
| Cl17 | z | 1.8623 | 3.2424 | 3.6621 | 2.7533 | 2.6780 | 0.8875 |
| Cl18 | x | -6.2660 | -3.2165 | -2.3362 | -1.3205 | 1.9926 | 1.1518 |
| Cl18 | y | 0.8022 | 2.4790 | 1.0253 | 2.3500 | -0.8587 | -2.5754 |
| Cl18 | z | 2.6456 | 2.9880 | 4.1215 | 1.5796 | -2.2851 | -1.1387 |
| Cu1 | x | -0.7707 | -0.5875 | 2.0456 | 0.6292 | 1.7421 | 1.5236 |
| Cu1 | y | 1.0112 | 0.0046 | -0.5031 | -0.2724 | -0.1026 | -0.2654 |
| Cu1 | z | 3.3158 | -1.1335 | 1.0038 | -1.1666 | 2.5847 | 0.7559 |
| Zn1 | x | -0.4099 | -0.3039 | -0.6238 | 0.1426 | -0.2101 | -0.6085 |
| Zn1 | y | -0.2468 | -0.4126 | -0.5473 | 0.2553 | -0.2509 | -0.0649 |
| Zn1 | z | -0.2304 | 0.1173 | -0.0149 | -0.4997 | -0.1605 | -0.0658 |
| Zn2 | x | -1.6319 | -0.2089 | 0.3423 | 0.3555 | -0.7043 | -0.4586 |
| Zn2 | y | 0.1241 | 0.0255 | 0.6824 | -0.0749 | -0.4977 | -0.4296 |
| Zn2 | z | 1.4201 | 0.4134 | 1.8990 | 0.1860 | 0.5573 | -0.5787 |
| Zn3 | x | -1.4015 | -0.6874 | -0.4077 | -0.3385 | -0.5887 | -0.0030 |
| Zn3 | y | -0.1698 | -0.4715 | -0.9638 | -0.3424 | -0.3382 | -0.1481 |
| Zn3 | z | -1.0192 | -0.3645 | -0.3857 | 0.2235 | -0.1966 | -0.0188 |
| Se1 | x | 2.5240 | 0.8003 | 0.6933 | 0.0623 | -3.5501 | -5.2902 |
| Se1 | y | -7.7301 | -7.6076 | -4.1935 | -0.8385 | 0.5150 | 0.2616 |
| Se1 | z | -4.4484 | -0.9617 | -3.0390 | -2.4217 | -0.3135 | 0.0745 |
| Se2 | x | 7.0118 | 1.0009 | 0.9055 | -0.0051 | 2.6124 | 3.6390 |
| Se2 | y | 6.6752 | 6.7393 | 5.6321 | 0.8423 | 0.4876 | 1.0999 |
| Se2 | z | 2.5438 | 0.6576 | 2.0659 | 3.1084 | 1.6825 | 0.1219 |
| Se3 | x | -0.1434 | 0.2752 | 0.9987 | 0.7321 | -2.9281 | -2.9126 |
| Se3 | y | -3.6113 | -9.0843 | -4.8332 | -5.1180 | 0.7274 | 0.5745 |
| Se3 | z | -3.2026 | -4.6627 | -7.7601 | -3.1472 | 0.5686 | 0.6412 |

Summing over the atoms with a mode's eigenvector, over the roots of the masses, gives its Raman tensor, in Å²/√amu. A degenerate mode has one for each partner.

| cm⁻¹ | Symmetry | xx | yy | zz | yz | xz | xy |
| --- | --- | --- | --- | --- | --- | --- | --- |
| 25.2 | A | 0.026 | 0.018 | -0.056 | -0.018 | 0.029 | -0.023 |
| 29.9 | A | 0.126 | -0.063 | 0.101 | -0.070 | -0.017 | -0.029 |
| 32.6 | A | 0.041 | -0.062 | 0.037 | -0.042 | -0.016 | -0.028 |
| 38.4 | A | 0.143 | -0.107 | -0.043 | -0.038 | -0.062 | -0.075 |
| 39.7 | A | 0.073 | 0.120 | -0.086 | -0.062 | 0.018 | -0.040 |
| 41.9 | A | 0.004 | -0.072 | 0.087 | 0.077 | -0.009 | -0.054 |
| 45.0 | A | -0.114 | -0.081 | -0.040 | 0.005 | -0.041 | 0.058 |
| 45.3 | A | 0.074 | 0.000 | -0.006 | -0.109 | 0.087 | -0.013 |
| 48.0 | A | 0.306 | -0.219 | -0.091 | 0.033 | 0.027 | 0.050 |
| 49.7 | A | 0.159 | -0.085 | 0.028 | 0.075 | -0.089 | -0.050 |
| 52.1 | A | -0.059 | 0.010 | 0.131 | -0.184 | -0.074 | 0.008 |
| 54.5 | A | -0.051 | -0.175 | 0.167 | -0.013 | 0.012 | 0.042 |
| 57.6 | A | 0.058 | 0.154 | 0.006 | 0.075 | -0.017 | -0.059 |
| 59.5 | A | -0.033 | 0.294 | -0.117 | -0.036 | 0.035 | 0.048 |
| 62.0 | A | -0.205 | 0.153 | 0.200 | -0.048 | -0.039 | 0.052 |
| 64.7 | A | 0.164 | 0.050 | 0.043 | 0.007 | -0.092 | -0.036 |
| 65.7 | A | 0.165 | 0.088 | -0.057 | -0.122 | 0.005 | -0.034 |
| 65.9 | A | 0.039 | 0.176 | -0.074 | -0.040 | -0.063 | -0.099 |
| 69.0 | A | -0.094 | 0.147 | 0.003 | 0.038 | -0.028 | -0.031 |
| 73.2 | A | -0.143 | -0.095 | -0.201 | 0.040 | -0.033 | -0.103 |
| 74.8 | A | 0.164 | 0.039 | 0.066 | 0.079 | 0.034 | -0.162 |
| 76.2 | A | 0.080 | -0.069 | 0.135 | 0.049 | -0.239 | 0.049 |
| 79.8 | A | 0.075 | 0.303 | 0.079 | -0.076 | -0.042 | -0.086 |
| 82.4 | A | -0.075 | -0.036 | -0.012 | 0.109 | -0.108 | 0.068 |
| 84.2 | A | 0.169 | -0.482 | 0.253 | 0.119 | 0.061 | 0.106 |
| 86.6 | A | 0.003 | -0.159 | 0.079 | 0.092 | 0.059 | 0.071 |
| 87.2 | A | -0.002 | 0.035 | -0.223 | 0.224 | 0.083 | -0.262 |
| 91.4 | A | 0.167 | -0.020 | -0.045 | 0.148 | -0.095 | -0.074 |
| 94.1 | A | -0.240 | -0.219 | 0.130 | 0.120 | -0.182 | -0.040 |
| 100.7 | A | 0.192 | -0.233 | 0.041 | -0.146 | 0.027 | -0.051 |
| 102.6 | A | 0.194 | 0.042 | -0.193 | 0.225 | 0.160 | 0.006 |
| 103.4 | A | -0.038 | -0.009 | -0.151 | 0.050 | -0.001 | -0.132 |
| 109.2 | A | 0.170 | 0.033 | -0.011 | 0.154 | 0.133 | -0.045 |
| 111.1 | A | -0.267 | -0.303 | -0.107 | -0.109 | -0.033 | 0.066 |
| 112.8 | A | 0.044 | -0.088 | -0.016 | -0.245 | -0.125 | -0.234 |
| 115.0 | A | -0.062 | -0.417 | -0.401 | 0.136 | -0.073 | 0.176 |
| 119.5 | A | -0.172 | -0.033 | 0.010 | -0.200 | -0.243 | 0.189 |
| 121.3 | A | 0.078 | -0.312 | -0.155 | -0.230 | 0.117 | 0.152 |
| 122.4 | A | 0.261 | 0.253 | -0.005 | 0.427 | -0.051 | -0.130 |
| 126.6 | A | -0.238 | 0.088 | 0.177 | -0.133 | -0.149 | -0.226 |
| 130.7 | A | 0.094 | 0.222 | 0.138 | -0.222 | -0.014 | 0.099 |
| 131.5 | A | 0.108 | -0.092 | 0.259 | 0.438 | 0.088 | -0.053 |
| 133.4 | A | -0.215 | -0.301 | -0.165 | 0.090 | -0.038 | 0.381 |
| 134.1 | A | -0.032 | -0.073 | 0.195 | 0.158 | 0.175 | 0.041 |
| 138.0 | A | 0.067 | 0.187 | 0.002 | -0.122 | 0.197 | 0.493 |
| 139.9 | A | 0.162 | 0.260 | -0.033 | 0.283 | 0.117 | 0.096 |
| 141.9 | A | -0.046 | -0.118 | -0.224 | -0.220 | 0.045 | 0.094 |
| 146.6 | A | 0.098 | -0.101 | -0.323 | -0.162 | 0.058 | -0.271 |
| 150.1 | A | -0.347 | -0.356 | 0.140 | 0.198 | 0.205 | 0.362 |
| 154.6 | A | -0.088 | 0.291 | -0.061 | -0.175 | -0.107 | 0.081 |
| 157.2 | A | 0.369 | -0.053 | 0.393 | 0.122 | 0.028 | -0.068 |
| 159.0 | A | -0.164 | 0.319 | 0.416 | 0.025 | -0.057 | -0.200 |
| 161.4 | A | -0.009 | 0.514 | 0.359 | -0.043 | 0.309 | 0.296 |
| 164.6 | A | -0.381 | -0.111 | -0.185 | 0.320 | -0.205 | -0.321 |
| 169.7 | A | -0.062 | 0.098 | -0.154 | 0.182 | -0.064 | -0.155 |
| 174.2 | A | 0.303 | 0.139 | -0.144 | 0.041 | -0.096 | -0.271 |
| 180.2 | A | 0.040 | 0.440 | -0.061 | -0.042 | 0.023 | -0.331 |
| 185.1 | A | -0.281 | -0.608 | -0.127 | 0.172 | -0.250 | -0.229 |
| 190.7 | A | 0.447 | 0.468 | 0.289 | -0.072 | 0.228 | -0.237 |
| 191.2 | A | 0.142 | 0.317 | -0.151 | -0.134 | 0.032 | 0.089 |
| 192.7 | A | 0.251 | -0.613 | 0.079 | -0.235 | 0.051 | 0.094 |
| 196.1 | A | 0.309 | -0.520 | -0.389 | -0.316 | 0.068 | 0.187 |
| 197.4 | A | -0.685 | -0.232 | -0.315 | -0.089 | -0.092 | 0.056 |
| 199.4 | A | 0.499 | 0.188 | -0.390 | 0.398 | -0.604 | -0.095 |
| 199.9 | A | 0.204 | -0.431 | -0.410 | -0.206 | 0.379 | -0.111 |
| 206.7 | A | 0.134 | -0.075 | -0.012 | 0.189 | 0.397 | -0.039 |
| 208.3 | A | -0.031 | -0.334 | 0.319 | -0.391 | -0.331 | -0.309 |
| 209.2 | A | 0.413 | -0.257 | -0.575 | -0.440 | -0.080 | 0.092 |
| 216.9 | A | 0.089 | 0.633 | 0.364 | 0.350 | -0.405 | -0.101 |
| 222.7 | A | -0.687 | 0.174 | -0.733 | -0.513 | -0.151 | 0.124 |
| 224.9 | A | -0.374 | -0.173 | -0.178 | 0.007 | 0.515 | 0.246 |
| 226.6 | A | 0.165 | 0.052 | 0.308 | 0.187 | 0.156 | -0.072 |
| 230.4 | A | -0.444 | -0.043 | -0.239 | -0.114 | -0.395 | -0.591 |
| 236.6 | A | 0.172 | -0.040 | -0.061 | 0.045 | -0.010 | -0.132 |
| 243.0 | A | 0.121 | 0.104 | 0.166 | 0.137 | -0.078 | 0.215 |
| 255.8 | A | -0.391 | -0.378 | -0.757 | -0.220 | 0.075 | 0.125 |
| 257.2 | A | 0.439 | 0.499 | 0.497 | 0.114 | 0.204 | 0.270 |
| 261.8 | A | 0.106 | -0.507 | 0.148 | 0.017 | -0.022 | 0.227 |
| 270.9 | A | -1.304 | -0.594 | -0.947 | -0.065 | -0.037 | 0.075 |
| 273.0 | A | -0.995 | 0.181 | -0.242 | 0.087 | -0.422 | -0.038 |
| 282.5 | A | 0.127 | 0.346 | 0.554 | 0.016 | -0.010 | -0.107 |
| 292.5 | A | 0.602 | 0.628 | 0.729 | 0.003 | -0.105 | -0.061 |
| 294.5 | A | 0.293 | 0.156 | 0.102 | -0.111 | -0.029 | 0.151 |
| 308.8 | A | -0.749 | -0.914 | -0.420 | 0.137 | -0.047 | 0.155 |
| 341.6 | A | -1.706 | -1.777 | -1.279 | -0.004 | 0.149 | 0.211 |
| 347.5 | A | 1.787 | 1.457 | 1.548 | 0.351 | 0.113 | 0.005 |
| 352.6 | A | -1.529 | -1.874 | -1.761 | -0.506 | 0.030 | 0.028 |
| 510.5 | A | 0.073 | 0.139 | -0.058 | -0.401 | 0.409 | -0.133 |
| 523.9 | A | -0.014 | 0.082 | 0.308 | 0.205 | 0.152 | -0.005 |
| 530.0 | A | -0.403 | -0.013 | 0.138 | 0.017 | 0.424 | 0.222 |
| 536.6 | A | 0.357 | -0.692 | -0.198 | -0.322 | 0.161 | 0.228 |
| 548.1 | A | -0.394 | 0.249 | 0.510 | 0.052 | 0.295 | -0.148 |
| 554.8 | A | -0.280 | -0.465 | -0.098 | 0.454 | -0.101 | -0.081 |
| 562.4 | A | -0.617 | -0.412 | 0.369 | 0.133 | 0.072 | -0.200 |
| 578.7 | A | 0.544 | 0.140 | -0.009 | 0.179 | 0.601 | 0.104 |
| 585.4 | A | -0.078 | 0.036 | 0.114 | -0.596 | 0.087 | -0.295 |

## The lines of a powder

A powder sees only a tensor's mean a and its anisotropy γ, summed in squares over any partners. The activity, here for each primitive cell, is 45a² + 7γ², and the depolarisation ratio is 3γ²/(45a² + 4γ²), which is 0.75 unless the mode keeps the whole symmetry. For the strongest line, at 353 cm⁻¹ (A), a² = 2.9639 and γ² = 0.8655 Å⁴/amu, so 45a² + 7γ² = 139.43. A line's area is the activity times (ν₀ − ν)⁴ (n + 1)/ν, where ν₀ is the laser's 18,797 cm⁻¹ and n is the mode's occupation, here 0.226 at 300 K. These modes include polar ones. Light that is sent straight back makes a wave along its own path, whose field mixes those modes and moves some of their scattering to other frequencies. So the waves were found for 300 directions, and each one's scattering was shared among the modes that it is made of, with a weight of 1/(1 + (Δ/15 cm⁻¹)⁴) for its distance Δ from each. That usually lowers a polar line's activity, and mixing can raise it. The depolarisation ratios are those of the plain tensors. For this line the activity that is seen becomes 136.65. As the share of the light that is sent straight back, this line's is 38.4 × 10⁻⁹ per cm and steradian.

| cm⁻¹ | Symmetry | a² | γ² | Activity (Å⁴/amu) | Activity seen | Depolarisation | Area (strongest = 100) | Kinetic energy and motion |
| --- | --- | --- | --- | --- | --- | --- | --- | --- |
| 25.2 | A | 0 | 0.0112 | 0.0790 | 0.0811 | 0.74 | 6.4 | Cl 73% |
| 29.9 | A | 0.0030 | 0.0496 | 0.481 | 0.482 | 0.45 | 27.1 | Cl 64% |
| 32.6 | A | 0 | 0.0186 | 0.132 | 0.149 | 0.74 | 7.1 | Cl 58%, Se 20% |
| 38.4 | A | 0 | 0.0837 | 0.586 | 0.551 | 0.75 | 19.2 | Cl 70% |
| 39.7 | A | 0.0013 | 0.0522 | 0.423 | 0.463 | 0.59 | 15.1 | Cl 53%, Se 15% |
| 41.9 | A | 0 | 0.0458 | 0.322 | 0.319 | 0.74 | 9.4 | Cl 61% |
| 45.0 | A | 0.0061 | 0.0194 | 0.412 | 0.379 | 0.16 | 9.7 | Cl 54% |
| 45.3 | A | 0.0005 | 0.0650 | 0.478 | 0.549 | 0.69 | 14.0 | Cl 67% |
| 48.0 | A | 0 | 0.238 | 1.67 | 1.64 | 0.75 | 37.5 | Cl 51%, Se 23% |
| 49.7 | A | 0.0011 | 0.0930 | 0.703 | 0.698 | 0.66 | 14.9 | Cl 53%, Se 17% |
| 52.1 | A | 0.0007 | 0.145 | 1.05 | 1.03 | 0.71 | 20.1 | Cl 61%, Na 16% |
| 54.5 | A | 0.0004 | 0.0964 | 0.692 | 0.708 | 0.72 | 12.7 | Cl 48%, Se 25%, Zn 19% |
| 57.6 | A | 0.0053 | 0.0451 | 0.555 | 0.612 | 0.32 | 9.9 | Cl 57%, Zn 16% |
| 59.5 | A | 0.0023 | 0.156 | 1.20 | 1.25 | 0.64 | 18.9 | Cl 52%, Zn 18% |
| 62.0 | A | 0.0025 | 0.167 | 1.28 | 1.18 | 0.64 | 16.5 | Cl 47%, Se 17%, Na 16% |
| 64.7 | A | 0.0074 | 0.0433 | 0.634 | 0.660 | 0.26 | 8.6 | Cl 56%, Na 18% |
| 65.7 | A | 0.0043 | 0.0858 | 0.793 | 0.739 | 0.48 | 9.3 | Cl 59%, Se 17% |
| 65.9 | A | 0.0022 | 0.0929 | 0.750 | 0.724 | 0.59 | 9.1 | Cl 52%, Zn 17% |
| 69.0 | A | 0.0003 | 0.0540 | 0.394 | 0.409 | 0.70 | 4.7 | Cu 52%, Cl 33% |
| 73.2 | A | 0.0215 | 0.0487 | 1.31 | 1.31 | 0.13 | 13.5 | Cl 66%, Na 22% |
| 74.8 | A | 0.0081 | 0.114 | 1.16 | 1.15 | 0.42 | 11.4 | Cl 55%, Na 16% |
| 76.2 | A | 0.0024 | 0.219 | 1.64 | 1.64 | 0.67 | 15.7 | Cl 42%, Na 26% |
| 79.8 | A | 0.0232 | 0.0958 | 1.72 | 1.67 | 0.20 | 14.7 | Cl 50%, Na 22% |
| 82.4 | A | 0.0017 | 0.0873 | 0.687 | 0.988 | 0.62 | 8.2 | Cl 48%, Na 27%, Zn 19% |
| 84.2 | A | 0.0004 | 0.572 | 4.02 | 3.66 | 0.74 | 29.2 | Cl 44%, Na 30% |
| 86.6 | A | 0.0007 | 0.0952 | 0.695 | 0.808 | 0.70 | 6.1 | Cl 48%, Na 27%, Zn 17% |
| 87.2 | A | 0.0040 | 0.436 | 3.23 | 3.19 | 0.68 | 23.9 | Cl 59%, Na 21% |
| 91.4 | A | 0.0011 | 0.149 | 1.10 | 1.17 | 0.69 | 8.0 | Cl 59% |
| 94.1 | A | 0.0120 | 0.277 | 2.48 | 2.31 | 0.50 | 15.1 | Cl 60%, Na 19% |
| 100.7 | A | 0 | 0.213 | 1.49 | 1.53 | 0.75 | 8.8 | Cl 54%, Na 30% |
| 102.6 | A | 0.0002 | 0.343 | 2.41 | 1.90 | 0.74 | 10.6 | Cl 54%, Na 27% |
| 103.4 | A | 0.0044 | 0.0770 | 0.735 | 1.03 | 0.46 | 5.7 | Cl 67%, Na 20% |
| 109.2 | A | 0.0041 | 0.157 | 1.28 | 1.20 | 0.58 | 6.0 | Cl 57%, Na 29% |
| 111.1 | A | 0.0509 | 0.0841 | 2.88 | 3.00 | 0.10 | 14.5 | Cl 46%, Na 32%, Zn 19% |
| 112.8 | A | 0.0004 | 0.405 | 2.85 | 2.88 | 0.74 | 13.5 | Cl 51%, Na 39% |
| 115.0 | A | 0.0861 | 0.285 | 5.87 | 6.37 | 0.17 | 29.0 | Cl 50%, Na 29% |
| 119.5 | A | 0.0042 | 0.431 | 3.20 | 2.93 | 0.68 | 12.4 | Cl 65%, Na 18% |
| 121.3 | A | 0.0169 | 0.385 | 3.45 | 4.11 | 0.50 | 17.0 | Cl 71%, Na 26% |
| 122.4 | A | 0.0288 | 0.673 | 6.01 | 5.40 | 0.51 | 22.0 | Cl 58%, Na 24% |
| 126.6 | A | 0.0001 | 0.416 | 2.91 | 2.84 | 0.75 | 10.9 | Cl 60%, Na 22% |
| 130.7 | A | 0.0229 | 0.191 | 2.37 | 2.31 | 0.32 | 8.4 | Cl 68%, Na 18% |
| 131.5 | A | 0.0084 | 0.701 | 5.29 | 5.76 | 0.66 | 20.7 | Cl 58%, Na 27% |
| 133.4 | A | 0.0515 | 0.478 | 5.66 | 5.10 | 0.34 | 17.8 | Cl 66%, Na 20% |
| 134.1 | A | 0.0009 | 0.234 | 1.68 | 1.65 | 0.72 | 5.7 | Cl 58%, Na 27% |
| 138.0 | A | 0.0073 | 0.915 | 6.73 | 6.76 | 0.69 | 22.3 | Cl 68%, Na 20% |
| 139.9 | A | 0.0169 | 0.376 | 3.39 | 3.69 | 0.50 | 11.9 | Cl 52%, Na 37% |
| 141.9 | A | 0.0168 | 0.202 | 2.17 | 2.39 | 0.39 | 7.5 | Cl 54%, Na 39% |
| 146.6 | A | 0.0118 | 0.442 | 3.63 | 3.30 | 0.58 | 9.8 | Cl 67%, Na 16% |
| 150.1 | A | 0.0351 | 0.878 | 7.73 | 7.62 | 0.52 | 21.8 | Cl 48%, Na 41% |
| 154.6 | A | 0.0022 | 0.280 | 2.06 | 2.43 | 0.69 | 6.6 | Cl 59%, Na 25% |
| 157.2 | A | 0.0558 | 0.250 | 4.26 | 4.58 | 0.21 | 12.1 | Cl 63%, Na 28% |
| 159.0 | A | 0.0362 | 0.421 | 4.58 | 4.83 | 0.38 | 12.5 | Cl 63%, Na 30% |
| 161.4 | A | 0.0830 | 0.771 | 9.13 | 8.82 | 0.34 | 22.2 | Cl 49%, Se 22% |
| 164.6 | A | 0.0508 | 0.801 | 7.89 | 6.94 | 0.44 | 16.9 | Cl 67%, Na 23% |
| 169.7 | A | 0.0015 | 0.232 | 1.70 | 2.23 | 0.70 | 5.2 | Cl 49%, Na 45% |
| 174.2 | A | 0.0099 | 0.406 | 3.29 | 3.16 | 0.59 | 7.0 | Cl 65%, Na 16% |
| 180.2 | A | 0.0195 | 0.547 | 4.71 | 4.48 | 0.54 | 9.4 | Cl 46%, Se 29% |
| 185.1 | A | 0.115 | 0.615 | 9.47 | 9.02 | 0.24 | 18.1 | Cl 58%, Se 26% |
| 190.7 | A | 0.161 | 0.369 | 9.83 | 8.24 | 0.13 | 15.7 | Cl 45%, Se 23%, Cu 17% |
| 191.2 | A | 0.0105 | 0.248 | 2.21 | 4.38 | 0.51 | 8.3 | Cl 48%, Na 35% |
| 192.7 | A | 0.0089 | 0.827 | 6.19 | 6.36 | 0.67 | 11.9 | Cl 62%, Se 21% |
| 196.1 | A | 0.0400 | 1.01 | 8.89 | 8.72 | 0.52 | 15.9 | Cl 57%, Se 22% |
| 197.4 | A | 0.169 | 0.233 | 9.22 | 9.69 | 0.08 | 17.5 | Cl 60%, Se 15% |
| 199.4 | A | 0.0098 | 2.21 | 15.9 | 15.8 | 0.71 | 28.0 | Cl 62% |
| 199.9 | A | 0.0451 | 0.986 | 8.93 | 9.35 | 0.50 | 16.5 | Cl 58% |
| 206.7 | A | 0.0002 | 0.619 | 4.35 | 5.51 | 0.75 | 9.2 | Cl 59% |
| 208.3 | A | 0.0002 | 1.40 | 9.78 | 8.69 | 0.75 | 14.3 | Cl 67% |
| 209.2 | A | 0.0195 | 1.39 | 10.6 | 8.84 | 0.65 | 14.5 | Cl 61% |
| 216.9 | A | 0.131 | 1.11 | 13.7 | 12.7 | 0.32 | 19.7 | Cl 45%, Se 21% |
| 222.7 | A | 0.172 | 1.69 | 19.6 | 20.9 | 0.35 | 31.0 | Cl 46%, Se 31% |
| 224.9 | A | 0.0583 | 1.02 | 9.73 | 9.11 | 0.46 | 13.3 | Cl 42%, Se 26% |
| 226.6 | A | 0.0307 | 0.242 | 3.08 | 4.74 | 0.31 | 6.8 | Na 62%, Cl 33% |
| 230.4 | A | 0.0585 | 1.68 | 14.4 | 12.2 | 0.54 | 17.2 | Cl 41%, Se 34% |
| 236.6 | A | 0.0006 | 0.108 | 0.783 | 1.21 | 0.71 | 1.6 | Na 52%, Cl 37% |
| 243.0 | A | 0.0170 | 0.216 | 2.28 | 2.75 | 0.40 | 3.5 | Na 60%, Cl 33% |
| 255.8 | A | 0.259 | 0.348 | 14.1 | 13.9 | 0.08 | 16.5 | Cl 69%, Zn 25% |
| 257.2 | A | 0.229 | 0.387 | 13.0 | 13.9 | 0.10 | 16.4 | Cl 68%, Zn 23% |
| 261.8 | A | 0.0071 | 0.560 | 4.24 | 4.50 | 0.66 | 5.2 | Cl 67%, Zn 29% |
| 270.9 | A | 0.899 | 0.412 | 43.3 | 39.1 | 0.03 | 42.5 | Cl 74%, Zn 17% |
| 273.0 | A | 0.124 | 1.62 | 16.9 | 18.0 | 0.40 | 19.3 | Cl 78% |
| 282.5 | A | 0.117 | 0.172 | 6.48 | 7.92 | 0.09 | 8.1 | Cl 72%, Zn 24% |
| 292.5 | A | 0.427 | 0.0577 | 19.6 | 13.4 | 0.01 | 13.0 | Cl 64%, Zn 32% |
| 294.5 | A | 0.0337 | 0.137 | 2.48 | 5.54 | 0.20 | 5.3 | Cl 62%, Zn 34% |
| 308.8 | A | 0.482 | 0.325 | 24.0 | 22.8 | 0.04 | 20.3 | Cl 67%, Zn 31% |
| 341.6 | A | 2.52 | 0.417 | 116 | 118 | 0.01 | 90.5 | Cl 72%, Se 18% |
| 347.5 | A | 2.55 | 0.496 | 118 | 119 | 0.01 | 89.3 | Cl 69%, Se 18% |
| 352.6 | A | 2.96 | 0.865 | 139 | 137 | 0.02 | 100.0 | Cl 73%, Se 18% |
| 510.5 | A | 0.0027 | 1.07 | 7.60 | 7.35 | 0.73 | 3.2 | Si 68%, Cl 30%; stretches Si–Cl |
| 523.9 | A | 0.0158 | 0.278 | 2.66 | 3.63 | 0.46 | 1.5 | Si 69%, Cl 27%; stretches Si–Cl |
| 530.0 | A | 0.0086 | 0.923 | 6.85 | 6.35 | 0.68 | 2.6 | Si 67%, Cl 31%; stretches Si–Cl |
| 536.6 | A | 0.0314 | 1.37 | 11.0 | 10.2 | 0.60 | 4.2 | Si 71%, Cl 24%; stretches Si–Cl |
| 548.1 | A | 0.0148 | 0.984 | 7.55 | 7.65 | 0.64 | 3.0 | Si 66%, Cl 32%; stretches Si–Cl |
| 554.8 | A | 0.0790 | 0.770 | 8.94 | 9.61 | 0.35 | 3.8 | Si 67%, Cl 31%; stretches Si–Cl |
| 562.4 | A | 0.0483 | 1.00 | 9.18 | 7.28 | 0.49 | 2.8 | Si 66%, Cl 34%; stretches Si–Cl |
| 578.7 | A | 0.0507 | 1.46 | 12.5 | 13.2 | 0.54 | 4.9 | Si 66%, Cl 33%; stretches Si–Cl |
| 585.4 | A | 0.0006 | 1.38 | 9.67 | 8.29 | 0.75 | 3.0 | Si 66%, Cl 34%; stretches Si–Cl |

The Raman tensors are static ones, which hold for a laser well below the crystal's electronic transitions. On its k-mesh, r²SCAN+rVV10 gives a gap of 2.98 eV and a smallest direct gap of 2.99 eV. The r²SCAN run for the field gives a gap of 3.03 eV on its own mesh. The laser's 2.33 eV is 0.65 eV below the smallest calculated gap, where the approach to resonance can already strengthen some lines more than others.

These gaps are only a guide to where absorption starts, since semilocal functionals tend to make gaps too small, a k-mesh can miss the band edges, and excitons are left out. The modes' frequencies and symmetries don't depend on the laser, but the strengths are those of scattering far from resonance, and a spectrum measured with this laser may have different ones.

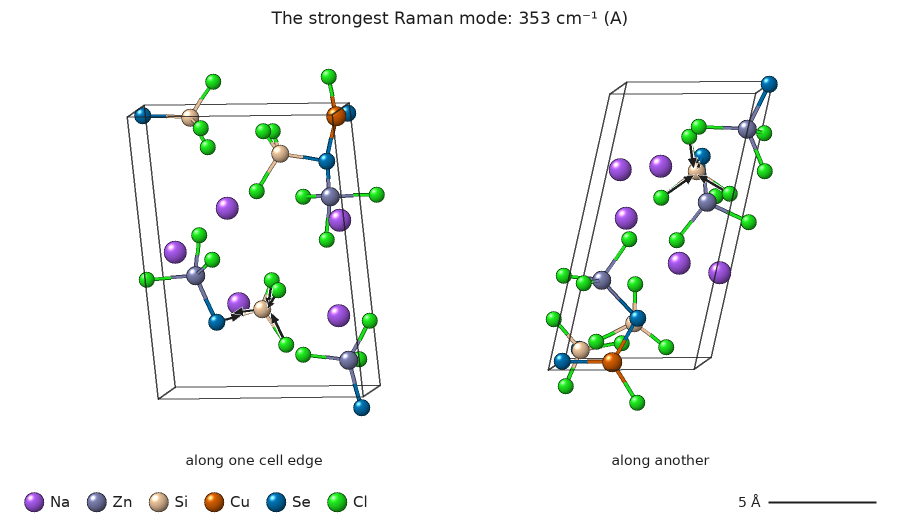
The strongest Raman mode of polymorph F1 of Na5Zn3CuSi3Se3Cl18, at 353 cm⁻¹ (A). Its kinetic energy and motion: Cl 73%, Se 18%. The arrows give the atoms' displacements, much enlarged and seen along two edges of the cell. Those under 15% of the largest are left out.

With each line a Lorentzian of 6 cm⁻¹, an assumed width, the spectrum's peaks are as follows, in % of the tallest.

| cm⁻¹ | Height |
| --- | --- |
| 30 | 31.1 |
| 40 | 42.0 |
| 48 | 61.7 |
| 60 | 43.1 |
| 76 | 40.4 |
| 85 | 50.4 |
| 102 | 27.0 |
| 114 | 46.6 |
| 122 | 48.4 |
| 132 | 47.7 |
| 138 | 40.6 |
| 150 | 30.5 |
| 161 | 37.6 |
| 174 | 15.1 |
| 186 | 26.7 |
| 192 | 41.7 |
| 199 | 57.8 |
| 208 | 36.5 |
| 217 | 28.2 |
| 223 | 40.1 |
| 243 | 7.6 |
| 256 | 27.7 |
| 272 | 45.0 |
| 282 | 12.0 |
| 293 | 15.7 |
| 309 | 17.7 |
| 342 | 87.3 |
| 348 | 100.0 |
| 352 | 97.8 |
| 510 | 2.7 |
| 524 | 2.0 |
| 530 | 3.0 |
| 536 | 3.9 |
| 548 | 3.3 |
| 555 | 3.8 |
| 562 | 2.9 |
| 579 | 4.3 |
| 585 | 3.1 |

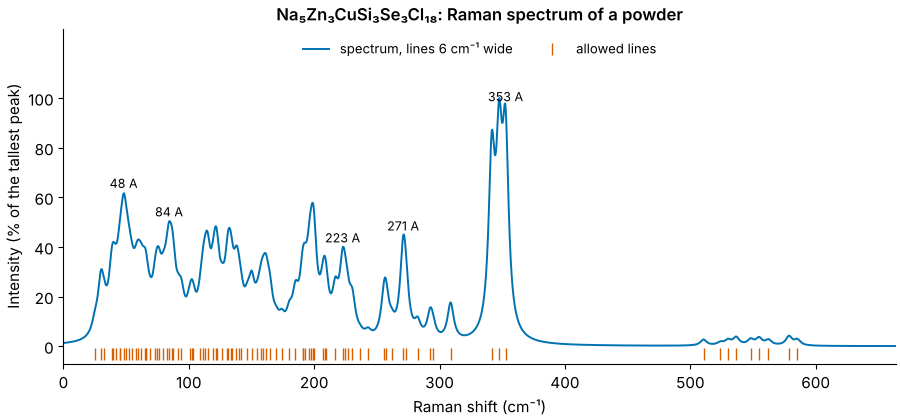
The Stokes Raman spectrum of a powder of polymorph F1 of Na5Zn3CuSi3Se3Cl18, for a laser at 532 nm and 300 K, with resonance left out, with an assumed width of 6 cm⁻¹. The ticks mark every real line that symmetry allows.

## Error bars

The program's estimate of 0.0892 Å² is 1% of the largest slope, 9.08 Å². An area goes as a slope's square, so the strongest lines' areas are within about 2%, and weak lines' less well.

The error bars are numerical, and rounded up. They leave out the functional's own error, which is usually the larger, and all effects of temperature.

```
Our DFT code, r²SCAN, the Raman tensors by third-order perturbation theory: 33 atoms (P1 at rest), 4×3×2 k-points, 500 eV, 15 s on one NVIDIA H100 GPU
```

## Limits

The polarisability is the static one. Widths are assumed, and overtones and longitudinal lines are left out.
